# Piezoelectricity, polarisation and second harmonics: KH2Pb2AuO4, polymorph F3

The nominal charges in KH2Pb2AuO4 are K +1, H +1, Pb +2, Au +1 and O -2.

The state of this polymorph that was run is F3-1.

## Strained cells

The point group 2 has no inversion centre, so a strain can polarise the crystal. The relaxed cell was strained in each of the six ways, in both senses, with the atoms held at their fractional places. Each cell gave its polarisation as a Berry phase, its stress and its forces, in r²SCAN+rVV10 in our DFT code, on a mesh of 6×3×2 k-points. Shears are engineering strains, and a positive stress is a tension. The phases are along the cell's three vectors, in cycles, and only their changes mean anything. For each cell our DFT code printed the axis, the mesh, and the electronic, ionic and total phases, and returned the stress in GPa, as xx, yy, zz, yz, xz and xy, and the forces in eV/Å:

```
strain xx +1%
b1 6×3×2 -0.67615099 220.07636788 219.40021689
b2 6×3×2 -0.00000000 164.00000000 164.00000000
b3 6×3×2 -0.00000000 164.00000000 164.00000000
stress 1.5386 0.4259 0.6562 0.0000 -0.3799 0.0000
H1 0.04970 -0.06655 -0.01734
H2 0.01096 -0.01783 -0.01199
H3 -0.04970 -0.06655 0.01734
H4 -0.01096 -0.01783 0.01199
H5 0.06532 -0.06099 -0.01379
H6 0.14323 0.01138 0.10768
H7 -0.06532 -0.06099 0.01379
H8 -0.14323 0.01138 -0.10768
O1 -0.08367 -0.00244 0.05983
O2 -0.14925 -0.00746 0.09475
O3 0.08367 -0.00244 -0.05983
O4 0.14925 -0.00746 -0.09475
O5 0.06936 0.01987 -0.04137
O6 -0.14761 0.07347 0.10589
O7 -0.06936 0.01987 0.04137
O8 0.14761 0.07347 -0.10589
O9 -0.11825 0.00053 0.03028
O10 -0.19604 -0.01773 0.09755
O11 0.11825 0.00053 -0.03028
O12 0.19604 -0.01773 -0.09755
O13 -0.02991 -0.01145 -0.15464
O14 -0.09176 0.06160 0.09214
O15 0.02991 -0.01145 0.15464
O16 0.09176 0.06160 -0.09214
K1 0.00390 0.00748 -0.00400
K2 -0.00390 0.00748 0.00400
K3 -0.00004 -0.00038 0.00047
K4 0.00004 -0.00038 -0.00047
Au1 0.00996 0.00908 0.00335
Au2 -0.00996 0.00908 -0.00335
Au3 -0.00846 0.00309 0.00601
Au4 0.00846 0.00309 -0.00601
Pb1 -0.01548 -0.00270 0.10048
Pb2 -0.15976 -0.00180 0.06204
Pb3 0.01548 -0.00270 -0.10048
Pb4 0.15976 -0.00180 -0.06204
Pb5 -0.07982 0.00387 0.07863
Pb6 -0.19371 -0.00104 0.02794
Pb7 0.07982 0.00387 -0.07863
Pb8 0.19371 -0.00104 -0.02794

strain xx -1%
b1 6×3×2 -0.67634532 220.07636788 219.40002255
b2 6×3×2 -0.00000000 164.00000000 164.00000000
b3 6×3×2 0.00000000 164.00000000 164.00000000
stress -1.6799 -0.4418 -0.7131 0.0000 0.4292 0.0000
H1 -0.05212 0.07105 0.01895
H2 -0.01313 0.01814 0.01407
H3 0.05212 0.07105 -0.01895
H4 0.01313 0.01814 -0.01407
H5 -0.06699 0.06355 0.01577
H6 -0.14865 -0.01136 -0.11298
H7 0.06699 0.06355 -0.01577
H8 0.14865 -0.01136 0.11298
O1 0.10180 0.00218 -0.06288
O2 0.16157 0.00761 -0.10204
O3 -0.10180 0.00218 0.06288
O4 -0.16157 0.00761 0.10204
O5 -0.07327 -0.02080 0.04617
O6 0.16378 -0.07730 -0.11768
O7 0.07327 -0.02080 -0.04617
O8 -0.16378 -0.07730 0.11768
O9 0.13831 0.00081 -0.02805
O10 0.21420 0.01918 -0.10784
O11 -0.13831 0.00081 0.02805
O12 -0.21420 0.01918 0.10784
O13 0.02115 0.01179 0.16533
O14 0.09522 -0.06638 -0.10222
O15 -0.02115 0.01179 -0.16533
O16 -0.09522 -0.06638 0.10222
K1 -0.00597 -0.00609 0.00314
K2 0.00597 -0.00609 -0.00314
K3 -0.00189 0.00068 -0.00149
K4 0.00189 0.00068 0.00149
Au1 -0.01284 -0.00972 -0.00349
Au2 0.01284 -0.00972 0.00349
Au3 0.00732 -0.00579 -0.00612
Au4 -0.00732 -0.00579 0.00612
Pb1 0.01872 0.00356 -0.10712
Pb2 0.17579 0.00294 -0.06764
Pb3 -0.01872 0.00356 0.10712
Pb4 -0.17579 0.00294 0.06764
Pb5 0.08677 -0.00435 -0.08513
Pb6 0.21501 0.00030 -0.02910
Pb7 -0.08677 -0.00435 0.08513
Pb8 -0.21501 0.00030 0.02910

strain yy +1%
b1 6×3×2 -0.67492216 220.07636788 219.40144572
b2 6×3×2 0.00000000 164.00000000 164.00000000
b3 6×3×2 0.00000000 164.00000000 164.00000000
stress 0.4135 1.4358 0.3730 0.0000 -0.0356 0.0000
H1 0.13840 -0.28049 0.02003
H2 0.07331 -0.29066 -0.12915
H3 -0.13840 -0.28049 -0.02003
H4 -0.07331 -0.29066 0.12915
H5 0.14437 -0.28606 0.02162
H6 -0.01366 -0.00390 0.00545
H7 -0.14437 -0.28606 -0.02162
H8 0.01366 -0.00390 -0.00545
O1 0.01729 -0.00456 -0.00700
O2 0.00842 0.01740 0.02924
O3 -0.01729 -0.00456 0.00700
O4 -0.00842 0.01740 -0.02924
O5 -0.08454 0.28440 0.14390
O6 0.19165 0.27509 0.02106
O7 0.08454 0.28440 -0.14390
O8 -0.19165 0.27509 -0.02106
O9 0.01473 0.01629 -0.00455
O10 0.00141 0.02359 0.02523
O11 -0.01473 0.01629 0.00455
O12 -0.00141 0.02359 -0.02523
O13 -0.00268 0.00264 -0.01011
O14 0.18464 0.28909 0.02317
O15 0.00268 0.00264 0.01011
O16 -0.18464 0.28909 -0.02317
K1 0.00074 0.01681 -0.00494
K2 -0.00074 0.01681 0.00494
K3 -0.01975 0.00357 -0.00314
K4 0.01975 0.00357 0.00314
Au1 0.04101 -0.00332 -0.03391
Au2 -0.04101 -0.00332 0.03391
Au3 0.04901 -0.00808 -0.02019
Au4 -0.04901 -0.00808 0.02019
Pb1 0.06091 -0.02121 0.07883
Pb2 -0.04266 0.00602 0.08548
Pb3 -0.06091 -0.02121 -0.07883
Pb4 0.04266 0.00602 -0.08548
Pb5 0.03681 -0.02138 0.09385
Pb6 -0.06677 -0.01521 0.08103
Pb7 -0.03681 -0.02138 -0.09385
Pb8 0.06677 -0.01521 -0.08103

strain yy -1%
b1 6×3×2 -0.67754938 220.07636788 219.39881849
b2 6×3×2 -0.00000000 164.00000000 164.00000000
b3 6×3×2 0.00000000 164.00000000 164.00000000
stress -0.4548 -1.5577 -0.4035 0.0000 0.0391 0.0000
H1 -0.14964 0.29732 -0.02026
H2 -0.08071 0.30439 0.13926
H3 0.14964 0.29732 0.02026
H4 0.08071 0.30439 -0.13926
H5 -0.15429 0.30045 -0.02170
H6 0.01262 0.00443 -0.00865
H7 0.15429 0.30045 0.02170
H8 -0.01262 0.00443 0.00865
O1 -0.01779 0.00473 0.01424
O2 -0.01050 -0.01977 -0.03238
O3 0.01779 0.00473 -0.01424
O4 0.01050 -0.01977 0.03238
O5 0.09251 -0.29750 -0.15355
O6 -0.20634 -0.28817 -0.02175
O7 -0.09251 -0.29750 0.15355
O8 0.20634 -0.28817 0.02175
O9 -0.01796 -0.01736 0.01243
O10 -0.00396 -0.02647 -0.02996
O11 0.01796 -0.01736 -0.01243
O12 0.00396 -0.02647 0.02996
O13 0.00316 -0.00289 0.01359
O14 -0.20316 -0.30606 -0.02579
O15 -0.00316 -0.00289 -0.01359
O16 0.20316 -0.30606 0.02579
K1 -0.00209 -0.01646 0.00449
K2 0.00209 -0.01646 -0.00449
K3 0.02206 -0.00363 0.00212
K4 -0.02206 -0.00363 -0.00212
Au1 -0.04453 0.00317 0.03621
Au2 0.04453 0.00317 -0.03621
Au3 -0.05275 0.00527 0.02279
Au4 0.05275 0.00527 -0.02279
Pb1 -0.06787 0.02374 -0.08577
Pb2 0.04408 -0.00573 -0.09308
Pb3 0.06787 0.02374 0.08577
Pb4 -0.04408 -0.00573 0.09308
Pb5 -0.04445 0.02375 -0.10212
Pb6 0.07045 0.01680 -0.08752
Pb7 0.04445 0.02375 0.10212
Pb8 -0.07045 0.01680 0.08752

strain zz +1%
b1 6×3×2 -0.67544466 220.07636788 219.40092322
b2 6×3×2 -0.00000000 164.00000000 164.00000000
b3 6×3×2 0.00000000 164.00000000 164.00000000
stress 0.6557 0.3815 1.2447 0.0000 -0.0243 0.0000
H1 0.00314 0.00497 -0.00589
H2 0.02570 -0.05405 -0.01651
H3 -0.00314 0.00497 0.00589
H4 -0.02570 -0.05405 0.01651
H5 -0.00171 0.00504 -0.00917
H6 0.14267 0.01529 0.19190
H7 0.00171 0.00504 0.00917
H8 -0.14267 0.01529 -0.19190
O1 0.01394 -0.00183 0.07816
O2 -0.10689 -0.00278 -0.01513
O3 -0.01394 -0.00183 -0.07816
O4 0.10689 -0.00278 0.01513
O5 0.01536 0.05353 -0.02215
O6 -0.07334 -0.00017 0.02725
O7 -0.01536 0.05353 0.02215
O8 0.07334 -0.00017 -0.02725
O9 0.00844 0.00067 0.08409
O10 -0.07436 -0.00298 -0.07118
O11 -0.00844 0.00067 -0.08409
O12 0.07436 -0.00298 0.07118
O13 -0.13877 -0.01725 -0.23152
O14 -0.11174 -0.00147 0.05651
O15 0.13877 -0.01725 0.23152
O16 0.11174 -0.00147 -0.05651
K1 -0.00032 0.00959 -0.02157
K2 0.00032 0.00959 0.02157
K3 0.00005 0.00032 -0.02802
K4 -0.00005 0.00032 0.02802
Au1 0.00623 0.00019 -0.00540
Au2 -0.00623 0.00019 0.00540
Au3 0.00609 -0.00533 -0.02394
Au4 -0.00609 -0.00533 0.02394
Pb1 0.00654 -0.00633 0.17014
Pb2 -0.02102 0.00352 0.17805
Pb3 -0.00654 -0.00633 -0.17014
Pb4 0.02102 0.00352 -0.17805
Pb5 -0.00845 -0.00203 0.15798
Pb6 -0.04876 0.00110 0.18305
Pb7 0.00845 -0.00203 -0.15798
Pb8 0.04876 0.00110 -0.18305

strain zz -1%
b1 6×3×2 -0.67708886 220.07636788 219.39927902
b2 6×3×2 0.00000000 164.00000000 164.00000000
b3 6×3×2 -0.00000000 164.00000000 164.00000000
stress -0.7134 -0.3944 -1.3518 0.0000 0.0127 0.0000
H1 -0.00537 -0.00136 0.00666
H2 -0.02834 0.05469 0.01720
H3 0.00537 -0.00136 -0.00666
H4 0.02834 0.05469 -0.01720
H5 0.00132 -0.00318 0.01032
H6 -0.15177 -0.01559 -0.20020
H7 -0.00132 -0.00318 -0.01032
H8 0.15177 -0.01559 0.20020
O1 -0.01545 0.00170 -0.08156
O2 0.11693 0.00252 0.02856
O3 0.01545 0.00170 0.08156
O4 -0.11693 0.00252 -0.02856
O5 -0.01705 -0.05452 0.02270
O6 0.07306 -0.00121 -0.02693
O7 0.01705 -0.05452 -0.02270
O8 -0.07306 -0.00121 0.02693
O9 -0.01248 0.00044 -0.09066
O10 0.07754 0.00331 0.08862
O11 0.01248 0.00044 0.09066
O12 -0.07754 0.00331 -0.08862
O13 0.14383 0.01800 0.23872
O14 0.11202 -0.00256 -0.05854
O15 -0.14383 0.01800 -0.23872
O16 -0.11202 -0.00256 0.05854
K1 -0.00085 -0.00828 0.02394
K2 0.00085 -0.00828 -0.02394
K3 -0.00163 -0.00017 0.03187
K4 0.00163 -0.00017 -0.03187
Au1 -0.00843 -0.00044 0.00667
Au2 0.00843 -0.00044 -0.00667
Au3 -0.00853 0.00273 0.02802
Au4 0.00853 0.00273 -0.02802
Pb1 -0.00913 0.00707 -0.17896
Pb2 0.01533 -0.00285 -0.19489
Pb3 0.00913 0.00707 0.17896
Pb4 -0.01533 -0.00285 0.19489
Pb5 0.00355 0.00161 -0.17080
Pb6 0.04764 -0.00193 -0.20334
Pb7 -0.00355 0.00161 0.17080
Pb8 -0.04764 -0.00193 0.20334

strain yz +2%
b1 6×3×2 -0.67637111 220.07636788 219.39999677
b2 6×3×2 0.00104318 164.00000000 164.00104318
b3 6×3×2 0.00028345 164.00000000 164.00028345
stress -0.0082 -0.0182 -0.0101 0.4907 -0.0029 -0.0442
H1 -0.00131 0.03834 -0.01728
H2 0.08418 -0.25456 -0.12068
H3 -0.00016 -0.03723 -0.01798
H4 0.08943 0.26513 -0.12338
H5 0.00196 0.03722 -0.00846
H6 0.02581 0.02200 0.03034
H7 0.00139 -0.03829 -0.00973
H8 0.02603 -0.02062 0.03069
O1 -0.00251 0.08867 -0.00366
O2 0.00524 -0.06793 0.00191
O3 -0.00261 -0.08866 -0.00563
O4 0.00452 0.06691 -0.00159
O5 -0.09476 0.29899 0.12261
O6 -0.02503 0.06349 0.01835
O7 -0.10070 -0.30830 0.12373
O8 -0.02725 -0.06022 0.01653
O9 -0.00438 0.07416 -0.00046
O10 0.01248 -0.07326 -0.00563
O11 -0.00370 -0.07456 -0.00248
O12 0.01344 0.07137 -0.00808
O13 -0.02837 -0.01583 -0.03649
O14 -0.00243 0.07111 0.02927
O15 -0.02542 0.01468 -0.03658
O16 0.00078 -0.07106 0.02928
K1 0.00474 -0.00675 0.01723
K2 0.00635 0.00572 0.01888
K3 -0.00376 -0.00903 0.00034
K4 -0.00255 0.00838 0.00232
Au1 -0.00304 -0.01029 -0.00205
Au2 -0.00409 0.01056 -0.00258
Au3 0.00864 0.00315 -0.01120
Au4 0.00655 -0.00563 -0.01162
Pb1 0.00901 0.06288 -0.02180
Pb2 0.00414 0.05096 0.00517
Pb3 0.01192 -0.06180 -0.01742
Pb4 0.00538 -0.05108 0.01060
Pb5 -0.00251 0.07002 -0.00326
Pb6 0.00513 0.04585 0.00160
Pb7 0.00162 -0.06926 0.00223
Pb8 0.00581 -0.04519 0.00695

strain yz -2%
b1 6×3×2 -0.67637111 220.07636788 219.39999677
b2 6×3×2 -0.00104301 164.00000000 163.99895699
b3 6×3×2 -0.00028355 164.00000000 163.99971645
stress -0.0082 -0.0182 -0.0101 -0.4907 -0.0029 0.0442
H1 0.00015 -0.03722 0.01798
H2 -0.08943 0.26513 0.12338
H3 0.00131 0.03834 0.01728
H4 -0.08418 -0.25456 0.12068
H5 -0.00139 -0.03829 0.00973
H6 -0.02603 -0.02062 -0.03069
H7 -0.00196 0.03722 0.00846
H8 -0.02581 0.02200 -0.03034
O1 0.00261 -0.08866 0.00563
O2 -0.00452 0.06691 0.00159
O3 0.00251 0.08867 0.00366
O4 -0.00524 -0.06793 -0.00191
O5 0.10070 -0.30830 -0.12373
O6 0.02725 -0.06023 -0.01653
O7 0.09476 0.29899 -0.12261
O8 0.02503 0.06349 -0.01836
O9 0.00370 -0.07456 0.00248
O10 -0.01344 0.07137 0.00808
O11 0.00438 0.07416 0.00046
O12 -0.01248 -0.07326 0.00563
O13 0.02542 0.01468 0.03658
O14 -0.00078 -0.07105 -0.02927
O15 0.02837 -0.01583 0.03649
O16 0.00243 0.07110 -0.02926
K1 -0.00635 0.00572 -0.01888
K2 -0.00474 -0.00675 -0.01723
K3 0.00255 0.00838 -0.00231
K4 0.00376 -0.00903 -0.00034
Au1 0.00408 0.01056 0.00258
Au2 0.00304 -0.01029 0.00205
Au3 -0.00655 -0.00563 0.01162
Au4 -0.00864 0.00315 0.01120
Pb1 -0.01193 -0.06180 0.01743
Pb2 -0.00538 -0.05108 -0.01060
Pb3 -0.00901 0.06288 0.02180
Pb4 -0.00414 0.05096 -0.00517
Pb5 -0.00162 -0.06926 -0.00223
Pb6 -0.00581 -0.04519 -0.00695
Pb7 0.00251 0.07002 0.00326
Pb8 -0.00513 0.04585 -0.00160

strain xz +2%
b1 6×3×2 -0.67288875 220.07636788 219.40347913
b2 6×3×2 -0.00000000 164.00000000 164.00000000
b3 6×3×2 0.00000000 164.00000000 164.00000000
stress -0.8797 -0.0757 -0.0762 0.0000 1.1912 0.0000
H1 -0.02451 -0.02382 0.02019
H2 -0.04037 0.07099 0.05071
H3 0.02451 -0.02382 -0.02019
H4 0.04037 0.07099 -0.05071
H5 -0.01337 -0.02336 0.01009
H6 0.24907 0.02712 0.29758
H7 0.01337 -0.02336 -0.01009
H8 -0.24907 0.02712 -0.29758
O1 0.11132 -0.00089 0.04758
O2 0.18094 0.01431 -0.20693
O3 -0.11132 -0.00089 -0.04758
O4 -0.18094 0.01431 0.20693
O5 -0.06966 -0.07674 0.03864
O6 0.25532 0.00068 -0.12404
O7 0.06966 -0.07674 -0.03864
O8 -0.25532 0.00068 0.12404
O9 0.06258 -0.00009 0.05038
O10 0.19776 0.01718 -0.14260
O11 -0.06258 -0.00009 -0.05038
O12 -0.19776 0.01718 0.14260
O13 -0.39834 -0.02597 -0.25886
O14 0.21486 0.02239 -0.22034
O15 0.39834 -0.02597 0.25886
O16 -0.21486 0.02239 0.22034
K1 0.01314 0.00725 0.00275
K2 -0.01314 0.00725 -0.00275
K3 0.00386 -0.00245 0.00935
K4 -0.00386 -0.00245 -0.00935
Au1 0.04209 -0.00618 -0.01058
Au2 -0.04209 -0.00618 0.01058
Au3 0.02949 0.00193 0.00343
Au4 -0.02949 0.00193 -0.00343
Pb1 0.18500 -0.00318 -0.00354
Pb2 0.07719 0.00383 0.00585
Pb3 -0.18500 -0.00318 0.00354
Pb4 -0.07719 0.00383 -0.00585
Pb5 0.17299 -0.00526 -0.03487
Pb6 0.03544 0.00226 -0.04704
Pb7 -0.17299 -0.00526 0.03487
Pb8 -0.03544 0.00226 0.04704

strain xz -2%
b1 6×3×2 -0.67949430 220.07636788 219.39687357
b2 6×3×2 -0.00000000 164.00000000 164.00000000
b3 6×3×2 0.00000000 164.00000000 164.00000000
stress 0.7382 0.0739 -0.0012 0.0000 -1.1549 0.0000
H1 0.02158 0.02707 -0.01765
H2 0.03719 -0.07024 -0.04850
H3 -0.02158 0.02707 0.01765
H4 -0.03719 -0.07024 0.04850
H5 0.01189 0.02443 -0.00840
H6 -0.26580 -0.02880 -0.32197
H7 -0.01189 0.02443 0.00840
H8 0.26580 -0.02880 0.32197
O1 -0.11368 0.00090 -0.05694
O2 -0.14942 -0.01302 0.19214
O3 0.11368 0.00090 0.05694
O4 0.14942 -0.01302 -0.19214
O5 0.05902 0.07535 -0.02871
O6 -0.23091 -0.00396 0.11440
O7 -0.05902 0.07535 0.02871
O8 0.23091 -0.00396 -0.11440
O9 -0.06358 0.00106 -0.05156
O10 -0.17190 -0.01540 0.13489
O11 0.06358 0.00106 0.05156
O12 0.17190 -0.01540 -0.13489
O13 0.40110 0.02858 0.29316
O14 -0.18904 -0.02752 0.20117
O15 -0.40110 0.02858 -0.29316
O16 0.18904 -0.02752 -0.20117
K1 -0.01669 -0.00645 -0.00387
K2 0.01669 -0.00645 0.00387
K3 -0.00616 0.00282 -0.01122
K4 0.00616 0.00282 0.01122
Au1 -0.04253 0.00573 0.00777
Au2 0.04253 0.00573 -0.00777
Au3 -0.02759 -0.00381 -0.00243
Au4 0.02759 -0.00381 0.00243
Pb1 -0.18145 0.00403 -0.01926
Pb2 -0.07435 -0.00289 -0.00967
Pb3 0.18145 0.00403 0.01926
Pb4 0.07435 -0.00289 0.00967
Pb5 -0.16539 0.00463 0.02245
Pb6 -0.03489 -0.00251 0.04861
Pb7 0.16539 0.00463 -0.02245
Pb8 0.03489 -0.00251 -0.04861

strain xy +2%
b1 6×3×2 -0.67638333 220.07636788 219.39998455
b2 6×3×2 0.00012552 164.00000000 164.00012552
b3 6×3×2 0.00070847 164.00000000 164.00070847
stress -0.0115 -0.0242 -0.0032 -0.0443 0.0057 0.6959
H1 -0.16897 0.29029 -0.00412
H2 -0.06291 0.15516 0.08749
H3 -0.16351 -0.27206 -0.00443
H4 -0.06234 -0.15158 0.08377
H5 -0.18082 0.30736 -0.00073
H6 0.02074 -0.02385 0.02248
H7 -0.17521 -0.28892 -0.00069
H8 0.02110 0.02476 0.02417
O1 -0.00403 -0.03360 -0.00059
O2 -0.00192 -0.04624 0.00499
O3 -0.00925 0.03283 -0.00259
O4 0.00127 0.04462 0.00123
O5 0.07133 -0.18202 -0.09589
O6 0.21088 0.36913 -0.03011
O7 0.07364 0.18034 -0.09606
O8 0.21994 -0.38533 -0.02910
O9 -0.00186 -0.04916 0.00204
O10 -0.02539 -0.01907 0.01301
O11 -0.00533 0.04968 -0.00207
O12 -0.02082 0.01802 0.01137
O13 -0.02467 -0.01597 -0.02226
O14 0.17358 0.35630 -0.01018
O15 -0.02239 0.01520 -0.02588
O16 0.18567 -0.37487 -0.00830
K1 0.01493 -0.00200 0.00561
K2 0.01657 0.00224 0.00501
K3 0.00068 -0.04079 -0.00071
K4 0.00111 0.04118 -0.00108
Au1 -0.00408 0.01766 0.01033
Au2 -0.00062 -0.01775 0.00875
Au3 -0.02002 0.01936 0.01814
Au4 -0.01664 -0.02231 0.01638
Pb1 -0.02134 0.01331 0.01228
Pb2 -0.00260 -0.02758 0.00163
Pb3 -0.02006 -0.01249 0.01074
Pb4 -0.00393 0.02838 0.00343
Pb5 -0.00313 0.02507 -0.00673
Pb6 0.00575 -0.03920 0.00278
Pb7 0.00160 -0.02524 -0.00742
Pb8 0.00308 0.03918 0.00334

strain xy -2%
b1 6×3×2 -0.67638331 220.07636788 219.39998456
b2 6×3×2 -0.00012533 164.00000000 163.99987467
b3 6×3×2 -0.00070859 164.00000000 163.99929141
stress -0.0115 -0.0242 -0.0032 0.0443 0.0057 -0.6959
H1 0.16351 -0.27205 0.00443
H2 0.06234 -0.15158 -0.08376
H3 0.16896 0.29028 0.00412
H4 0.06291 0.15516 -0.08749
H5 0.17522 -0.28892 0.00069
H6 -0.02110 0.02476 -0.02417
H7 0.18082 0.30736 0.00073
H8 -0.02074 -0.02385 -0.02248
O1 0.00925 0.03283 0.00259
O2 -0.00127 0.04462 -0.00123
O3 0.00403 -0.03360 0.00059
O4 0.00193 -0.04624 -0.00499
O5 -0.07364 0.18034 0.09606
O6 -0.21994 -0.38534 0.02909
O7 -0.07133 -0.18202 0.09589
O8 -0.21088 0.36913 0.03010
O9 0.00533 0.04968 0.00207
O10 0.02082 0.01802 -0.01137
O11 0.00186 -0.04916 -0.00204
O12 0.02539 -0.01907 -0.01301
O13 0.02239 0.01520 0.02588
O14 -0.18566 -0.37485 0.00831
O15 0.02467 -0.01597 0.02226
O16 -0.17358 0.35629 0.01019
K1 -0.01657 0.00224 -0.00501
K2 -0.01493 -0.00201 -0.00561
K3 -0.00110 0.04118 0.00108
K4 -0.00068 -0.04079 0.00071
Au1 0.00062 -0.01775 -0.00875
Au2 0.00408 0.01766 -0.01033
Au3 0.01664 -0.02231 -0.01638
Au4 0.02003 0.01936 -0.01814
Pb1 0.02006 -0.01249 -0.01074
Pb2 0.00393 0.02838 -0.00343
Pb3 0.02134 0.01331 -0.01228
Pb4 0.00259 -0.02759 -0.00163
Pb5 -0.00159 -0.02524 0.00742
Pb6 -0.00308 0.03918 -0.00334
Pb7 0.00313 0.02507 0.00672
Pb8 -0.00575 -0.03920 -0.00278
```

A change of one cycle is a polarisation of one electron's charge times that vector over the volume. For the strain xz the phases change by 0.00661, 0.00000, 0.00000 over 4%. Multiplying by the unstrained vectors, dividing by 638.52 Å³ and by the strain, and taking 1 e/Å² as 16.022 C/m² gives 0.000, -0.020, 0.000 C/m² along x, y and z. Here and below a 3×6 matrix has the polarisation along x, y and z as rows and the strains xx, yy, zz, yz, xz and xy as columns. With the atoms held, and averaged over the symmetry, the piezoelectric tensor e in C/m² is:

```
 0.000   0.000   0.000  -0.011   0.000  -0.001
-0.001  -0.016  -0.010   0.000  -0.020   0.000
 0.000   0.000   0.000  -0.005   0.000  -0.014
```

Real atoms don't stay put. The strain's forces on them, Λ, shift them by Φ⁻¹Λ, where Φ is the force constants, and the Born charges turn those shifts into a polarisation. The shifts, in Å for a strain of 1, are the following for one atom of each site, along x, y and z:

| Site | xx | yy | zz | yz | xz | xy |
| --- | --- | --- | --- | --- | --- | --- |
| H1 | 0.52 -0.56 1.10 | 0.14 -2.59 0.70 | 0.88 -0.46 0.22 | 0.15 -1.10 -0.04 | -0.61 -0.07 1.10 | -0.05 -0.81 0.32 |
| H2 | 0.76 -3.37 -0.81 | -0.27 -2.48 -0.83 | 0.18 -0.96 0.11 | 0.18 0.15 0.17 | -0.39 0.28 0.34 | -0.83 -0.06 0.26 |
| H5 | 0.28 -0.16 -0.56 | 0.32 -2.69 0.56 | -0.54 -0.45 -0.38 | 0.35 1.14 -0.45 | -0.47 0.05 -0.08 | 0.00 0.57 0.09 |
| H6 | 2.86 0.68 0.30 | -0.35 0.09 -0.06 | 0.20 0.03 -0.13 | 0.03 0.85 0.10 | 0.08 0.15 0.86 | 0.20 -0.44 -0.02 |
| O1 | -1.35 -0.06 0.68 | -0.17 0.58 -0.83 | -0.03 0.05 0.73 | 0.00 0.08 -0.13 | 0.48 -0.11 -0.25 | -0.51 -1.09 0.20 |
| O2 | -3.15 0.16 0.84 | 0.27 0.89 0.62 | -1.08 0.15 -0.18 | -0.11 -1.38 -0.01 | -0.07 -0.12 -0.72 | 0.04 -1.56 -0.13 |
| O5 | 4.35 -3.33 1.68 | 1.35 -1.95 1.23 | 0.59 -0.86 0.52 | -0.04 0.53 0.04 | -0.74 0.24 -0.12 | -0.25 0.01 -0.10 |
| O6 | -0.14 0.05 0.47 | 0.20 -2.07 1.60 | 0.12 -0.22 0.30 | -0.27 -0.76 -0.27 | 0.40 0.15 -0.85 | 0.15 -0.16 -0.32 |
| O9 | -1.04 0.96 0.76 | 0.26 3.86 -0.60 | 0.17 0.26 0.77 | 0.02 -0.15 -0.06 | 0.26 -0.14 -0.14 | 0.12 -0.80 -0.07 |
| O10 | -2.82 0.97 0.79 | 0.49 3.60 0.43 | -1.49 0.32 -0.54 | 0.23 -1.69 -0.07 | 0.43 -0.15 -0.97 | 0.11 -0.86 -0.02 |
| O13 | 2.44 0.74 0.08 | -0.41 0.93 -0.09 | -0.33 0.13 -0.43 | -0.04 1.01 0.06 | -0.36 -0.07 0.61 | 0.10 0.07 -0.03 |
| O14 | -0.64 -0.18 -1.34 | 0.52 -1.96 0.67 | -1.26 -0.25 -0.08 | 0.01 1.19 0.31 | 0.29 0.15 -1.88 | 0.23 1.14 0.04 |
| K1 | 1.75 1.31 -0.02 | 0.23 1.70 -0.07 | 1.57 0.87 -0.61 | -0.08 -0.85 0.56 | 0.43 0.14 -0.13 | 0.86 -0.16 -0.23 |
| K3 | 0.18 0.75 0.01 | -0.97 0.66 0.24 | 1.24 0.20 -1.60 | -0.29 -0.92 0.12 | -0.46 -0.06 0.41 | 0.17 -0.43 0.01 |
| Au1 | -1.13 -0.09 0.98 | 0.16 -0.54 0.19 | 0.10 -0.06 0.01 | -0.05 -1.45 0.09 | -0.09 -0.06 0.68 | 0.13 -0.99 0.02 |
| Au3 | -1.16 0.57 0.17 | 0.50 0.71 -0.01 | -0.88 0.01 -0.59 | 0.02 -0.60 -0.21 | 0.08 -0.08 0.08 | 0.10 -0.06 -0.10 |
| Pb1 | 1.07 -0.48 0.15 | 0.82 -0.40 0.85 | 0.02 -0.05 1.10 | -0.07 1.25 -0.10 | 0.78 -0.06 0.38 | -0.37 0.92 0.11 |
| Pb2 | -1.11 0.68 0.66 | 0.00 0.76 1.05 | 0.20 0.67 1.61 | -0.01 0.52 -0.06 | 0.13 0.05 -0.25 | -0.45 -0.40 0.01 |
| Pb5 | 0.81 0.74 -0.27 | 0.26 1.02 0.87 | 0.09 0.23 0.96 | -0.06 1.42 0.00 | 0.52 -0.17 0.57 | 0.12 0.67 -0.06 |
| Pb6 | -1.09 0.61 0.62 | -0.25 -0.12 0.70 | -0.14 0.38 1.55 | 0.03 0.40 -0.05 | 0.01 -0.12 -0.88 | 0.13 -0.49 -0.01 |

They add this to e, in C/m²:

```
 0.000   0.000   0.000   0.019   0.000   0.027
 0.060  -1.176   0.155   0.000   0.058   0.000
 0.000   0.000   0.000   0.036   0.000   0.044
```

So the whole tensor is:

```
 0.000   0.000   0.000   0.008   0.000   0.026
 0.059  -1.192   0.145   0.000   0.038   0.000
 0.000   0.000   0.000   0.030   0.000   0.030
```

Its largest entry has a size of 1.19 ± 0.13 C/m². Worked out again, it changes by 0.129 with every frequency raised by 5.67%, as the tests moved the first frozen mode, with its noise added in quadrature; by 0.001 with the Born charges raised by the program's estimate of their error. In quadrature those give 0.129. With the field's response in HSE06 instead it is 1.19 C/m², which the error bar leaves out.

The same shifts lower the elastic constants by ΛᵀΦ⁻¹Λ/V, from a mean of 146.8 GPa for C₁₁, C₂₂ and C₃₃ with the atoms held to 45.9. At zero field, in GPa, they are:

```
28.6  27.1  15.2   0.0   1.4   0.0
27.1  66.3  18.0   0.0  -3.3   0.0
15.2  18.0  42.7   0.0   6.0   0.0
 0.0   0.0   0.0   7.8   0.0  -3.4
 1.4  -3.3   6.0   0.0  15.8   0.0
 0.0   0.0   0.0  -3.4   0.0  17.4
```

The response to a stress is d = e C⁻¹, in pC/N:

```
  0.00    0.00    0.00    1.77    0.00    1.84
 28.96  -32.54    8.21    0.00  -10.13    0.00
  0.00    0.00    0.00    5.07    0.00    2.74
```

Over all directions, the largest longitudinal coefficient, the charge on two faces for a force across them, is 32.5 ± 12.3 pC/N, along (0.00, -1.00, 0.00). Worked out again, it changes by 12.29 with every frequency raised by 5.67%, as the tests moved the first frozen mode, with its noise added in quadrature; by 0.02 with the Born charges raised by the program's estimate of their error. In quadrature those give 12.29. With the field's response in HSE06 instead it is 32.5 pC/N, which the error bar leaves out. The strained cells' mesh, cutoff and step weren't tested, and aren't in these error bars. In Kelvin's form, which doubles the shear constants, the lowest eigenvalue of the elastic constants is 13.1 GPa.

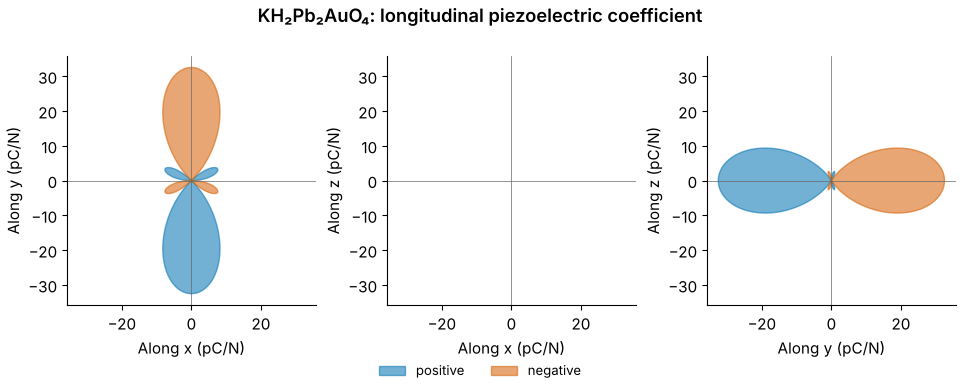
The longitudinal piezoelectric coefficient of polymorph F3 of KH2Pb2AuO4 in the three Cartesian planes. The distance from the centre is its size along that direction, and the colour its sign. A plane that looks empty has almost none.

## Polarisation

The point group 2 is polar. A polarisation has a meaning only against a non-polar reference, and the nearest centrosymmetric arrangement that was found in this cell needs an atom to move by 0.60 Å, so none is given.

## Second harmonics

Third-order perturbation theory in r²SCAN gives the electrons' static second-order susceptibility, half of which is the second-harmonic tensor. In pm/V, with the harmonic's polarisation as rows and the pump's pairs xx, yy, zz, yz, xz and xy as columns, it returned the susceptibility:

```
 0.0000   0.0000   0.0000   0.3894   0.0000  -0.9027
-0.9027  -1.5324   1.1857   0.0000   0.3894   0.0000
 0.0000   0.0000   0.0000   1.1857   0.0000   0.3894
```

Halved and averaged over the symmetry, that is:

```
 0.000   0.000   0.000   0.195   0.000  -0.451
-0.451  -0.766   0.593   0.000   0.195   0.000
 0.000   0.000   0.000   0.593   0.000   0.195
```

The largest static second-harmonic coefficient is d₂₂ = -0.766 ± 0.003 pm/V, and the root mean square for a powder is 0.565. That error bar is the program's own estimate, and leaves out the cutoff and the relaxation's tolerance, which can matter more. These are the limits at long wavelength. The indices' dispersion, which decides whether the phases can be matched, isn't included.

The error bars are numerical, and rounded up. They leave out the functional's own error, which is usually the larger, and all effects of temperature.

These are this log's own runs. The modes and the unstrained crystal's tensors are from those of the earlier logs, whose wall times name their builds.

```
Our DFT code, r²SCAN+rVV10, the stress and forces of a strained cell: 40 atoms (P2_1 at rest), 6×3×2 k-points, 500 eV, 16 s (median of 12 runs) on one NVIDIA H100 GPU
```

## Limits

All values are at 0 K, for a single domain.
